# Thermoelectric transport: MgAlAt5, polymorph S5

The bands are VASP's, in r²SCAN, with a Hubbard U where the polymorph has one.

The nominal charges in MgAlAt5 are Mg +2, Al +3 and At -1.

## Thermoelectric transport in MgAlAt5 (S5)

The values are those of state S5, which stands for the polymorph. The bands, and any rates of scattering, are those of the calculation of the carriers.

### From the bands alone

The Seebeck coefficient S is the mean entropy that a carrier takes with it, over its charge. It depends on how the time between collisions changes with energy, and not on its size, so with few carriers, all of one kind, the bands nearly settle it. Rigid bands are filled to each doping. Two simple models show how much it hangs on the scattering: one time for all carriers, and a rate in proportion to the density of states, as sound waves give. σ/τ is the conductivity for each second of that one time. A mean S is tr(σS)/tr σ, in which each direction counts by its conductivity, so off-diagonal terms can put it outside the three entries shown. The second model's rate can turn the sign of S, which is that model's doing and no prediction. Where heat excites about as many carriers as the doping gives, electrons and holes cancel in S, which then hangs on the gap and on the ratio of their times.

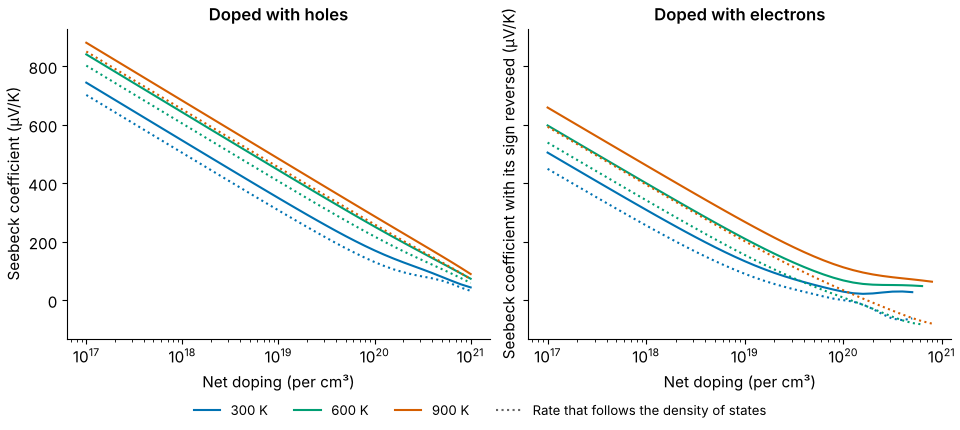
The Seebeck coefficient of MgAlAt5 (S5) from its bands alone, for grains side by side. Solid lines give every carrier the same time between collisions, and dotted ones a rate of scattering in proportion to the density of states.

With holes, BoltzTraP2's sums give the following, with S in μV/K:

| T (K) | Net doping per cm³ | Fermi level into the band (eV) | S xx | S yy | S zz | Mean S | Mean S in the second model | σ/τ (S/(m s)) |
| --- | --- | --- | --- | --- | --- | --- | --- | --- |
| 300 | 10¹⁷ | −0.170 | +720 | +804 | +733 | +744 | +702 | 1.86×10¹⁵ |
| 300 | 3×10¹⁷ | −0.141 | +625 | +709 | +638 | +650 | +608 | 5.57×10¹⁵ |
| 300 | 10¹⁸ | −0.110 | +522 | +605 | +534 | +546 | +504 | 1.86×10¹⁶ |
| 300 | 3×10¹⁸ | −0.081 | +427 | +511 | +440 | +452 | +410 | 5.55×10¹⁶ |
| 300 | 10¹⁹ | −0.049 | +325 | +408 | +336 | +350 | +308 | 1.83×10¹⁷ |
| 300 | 3×10¹⁹ | −0.018 | +233 | +317 | +243 | +259 | +217 | 5.35×10¹⁷ |
| 300 | 10²⁰ | +0.024 | +141 | +221 | +156 | +171 | +131 | 1.66×10¹⁸ |
| 300 | 3×10²⁰ | +0.080 | +87 | +131 | +158 | +108 | +83 | 4.67×10¹⁸ |
| 300 | 10²¹ | +0.202 | +58 | +29 | +79 | +44 | +32 | 1.56×10¹⁹ |
| 600 | 10¹⁷ | −0.389 | +822 | +867 | +899 | +841 | +803 | 1.63×10¹⁵ |
| 600 | 3×10¹⁷ | −0.332 | +728 | +772 | +804 | +746 | +708 | 4.89×10¹⁵ |
| 600 | 10¹⁸ | −0.269 | +624 | +669 | +701 | +643 | +604 | 1.63×10¹⁶ |
| 600 | 3×10¹⁸ | −0.212 | +529 | +574 | +606 | +548 | +510 | 4.88×10¹⁶ |
| 600 | 10¹⁹ | −0.149 | +426 | +470 | +504 | +445 | +407 | 1.62×10¹⁷ |
| 600 | 3×10¹⁹ | −0.090 | +334 | +375 | +412 | +352 | +314 | 4.85×10¹⁷ |
| 600 | 10²⁰ | −0.021 | +237 | +270 | +319 | +252 | +218 | 1.59×10¹⁸ |
| 600 | 3×10²⁰ | +0.058 | +161 | +171 | +243 | +166 | +140 | 4.67×10¹⁸ |
| 600 | 10²¹ | +0.195 | +83 | +63 | +138 | +74 | +59 | 1.48×10¹⁹ |
| 900 | 10¹⁷ | −0.626 | +875 | +888 | +1018 | +881 | +851 | 1.52×10¹⁵ |
| 900 | 3×10¹⁷ | −0.541 | +780 | +793 | +923 | +786 | +756 | 4.56×10¹⁵ |
| 900 | 10¹⁸ | −0.448 | +677 | +690 | +820 | +683 | +653 | 1.52×10¹⁶ |
| 900 | 3×10¹⁸ | −0.362 | +582 | +595 | +725 | +588 | +558 | 4.56×10¹⁶ |
| 900 | 10¹⁹ | −0.268 | +479 | +491 | +622 | +484 | +455 | 1.52×10¹⁷ |
| 900 | 3×10¹⁹ | −0.181 | +385 | +396 | +528 | +390 | +361 | 4.54×10¹⁷ |
| 900 | 10²⁰ | −0.081 | +284 | +291 | +428 | +287 | +260 | 1.50×10¹⁸ |
| 900 | 3×10²⁰ | +0.022 | +196 | +193 | +341 | +194 | +171 | 4.40×10¹⁸ |
| 900 | 10²¹ | +0.181 | +97 | +81 | +261 | +90 | +72 | 1.33×10¹⁹ |

With four different tenths of the k-points left out of the fit, the mean S at 300 K and 10¹⁹ holes per cm³ is +350.9, +349.9, +350.3 and +351.8.

With electrons, BoltzTraP2's sums give the following, with S in μV/K:

| T (K) | Net doping per cm³ | Fermi level into the band (eV) | S xx | S yy | S zz | Mean S | Mean S in the second model | σ/τ (S/(m s)) |
| --- | --- | --- | --- | --- | --- | --- | --- | --- |
| 300 | 10¹⁷ | −0.087 | −506 | −507 | −502 | −505 | −450 | 1.13×10¹⁶ |
| 300 | 3×10¹⁷ | −0.058 | −412 | −412 | −408 | −411 | −356 | 3.39×10¹⁶ |
| 300 | 10¹⁸ | −0.025 | −310 | −311 | −306 | −309 | −256 | 1.12×10¹⁷ |
| 300 | 3×10¹⁸ | +0.009 | −221 | −222 | −217 | −220 | −170 | 3.33×10¹⁷ |
| 300 | 10¹⁹ | +0.059 | −135 | −136 | −130 | −134 | −91 | 1.07×10¹⁸ |
| 300 | 3×10¹⁹ | +0.132 | −75 | −77 | −69 | −74 | −39 | 2.95×10¹⁸ |
| 300 | 10²⁰ | +0.270 | −33 | −39 | −5 | −29 | 0 | 7.48×10¹⁸ |
| 300 | 3×10²⁰ | +0.433 | −21 | −41 | −7 | −29 | +61 | 1.27×10¹⁹ |
| 600 | 10¹⁷ | −0.233 | −600 | −604 | −587 | −598 | −539 | 1.01×10¹⁶ |
| 600 | 3×10¹⁷ | −0.176 | −505 | −510 | −493 | −504 | −445 | 3.02×10¹⁶ |
| 600 | 10¹⁸ | −0.112 | −402 | −407 | −390 | −401 | −342 | 1.00×10¹⁷ |
| 600 | 3×10¹⁸ | −0.052 | −309 | −314 | −297 | −308 | −250 | 2.98×10¹⁷ |
| 600 | 10¹⁹ | +0.023 | −212 | −218 | −198 | −211 | −155 | 9.65×10¹⁷ |
| 600 | 3×10¹⁹ | +0.110 | −134 | −142 | −114 | −132 | −79 | 2.67×10¹⁸ |
| 600 | 10²⁰ | +0.249 | −67 | −86 | −33 | −68 | −9 | 6.77×10¹⁸ |
| 600 | 3×10²⁰ | +0.397 | −32 | −79 | −6 | −52 | +53 | 1.18×10¹⁹ |
| 900 | 10¹⁷ | −0.409 | −658 | −676 | −636 | −659 | −593 | 8.27×10¹⁵ |
| 900 | 3×10¹⁷ | −0.324 | −563 | −581 | −541 | −565 | −499 | 2.48×10¹⁶ |
| 900 | 10¹⁸ | −0.229 | −460 | −478 | −437 | −461 | −396 | 8.23×10¹⁶ |
| 900 | 3×10¹⁸ | −0.142 | −366 | −385 | −344 | −368 | −302 | 2.45×10¹⁷ |
| 900 | 10¹⁹ | −0.041 | −266 | −286 | −242 | −268 | −202 | 7.92×10¹⁷ |
| 900 | 3×10¹⁹ | +0.063 | −181 | −205 | −154 | −185 | −117 | 2.19×10¹⁸ |
| 900 | 10²⁰ | +0.204 | −103 | −141 | −69 | −113 | −34 | 5.63×10¹⁸ |
| 900 | 3×10²⁰ | +0.350 | −52 | −115 | −19 | −80 | +32 | 1.05×10¹⁹ |

With four different tenths of the k-points left out of the fit, the mean S at 300 K and 10¹⁹ electrons per cm³ is −133.9, −134.4, −134.0 and −134.6.

### With calculated scattering

The power factor S²σ needs the time between collisions, which the calculation of the mobility gave state by state. The figure of merit is zT = S²σT/(κₑ + κₗ), where κₑ is the heat that the carriers conduct and κₗ the lattice's. The means are for grains side by side, which is the most that a polycrystal can conduct. In their Seebeck coefficient each direction counts by its conductivity, whereas AMSET's printout, shown with the mobility, has the plain mean. By convention here, the highest power factor is sought only where the Seebeck coefficient is at least 100 μV/K in size, and the highest zT at any doping. L = κₑ/σT is the Lorenz number, which tends to π²k²/3e² in a metal. The lattice's conductivity is the polymorph's mean from its phonons in the learned potential, with that calculation's limits, which grow when it is hot: 0.32 W/(m K) at 300 K, 0.20 W/(m K) at 600 K and 0.16 W/(m K) at 900 K.

With holes at 300 K, the tensors that AMSET returned give:

| Holes per cm³ | σ (S/cm) | S (μV/K) | S²σ (μW/(cm K²)) | κₑ (W/(m K)) | L (10⁻⁸ V²/K²) | zT |
| --- | --- | --- | --- | --- | --- | --- |
| 3×10¹⁷ | 0.245 | +626 | 0.0957 | 1.23×10⁻⁴ | 1.68 | 0.0089 |
| 10¹⁸ | 0.745 | +529 | 0.208 | 3.89×10⁻⁴ | 1.74 | 0.019 |
| 3×10¹⁸ | 1.99 | +443 | 0.390 | 0.00109 | 1.83 | 0.036 |
| 10¹⁹ | 5.77 | +349 | 0.703 | 0.00337 | 1.94 | 0.065 |
| 3×10¹⁹ | 15.4 | +264 | 1.07 | 0.00951 | 2.06 | 0.097 |
| 10²⁰ | 43.5 | +185 | 1.49 | 0.0293 | 2.24 | 0.13 |
| 3×10²⁰ | 121 | +128 | 1.98 | 0.0781 | 2.16 | 0.15 |
| 10²¹ | 384 | +49 | 0.929 | 0.235 | 2.04 | 0.050 |

The power factor peaks, between those rows, at 1.98 μW/(cm K²), with 3.2×10²⁰ holes per cm³ and S = +125 μV/K. The coarser mesh gives 2.04. The figure of merit peaks, between those rows, at 0.150, with 2.6×10²⁰ holes per cm³ and S = +136 μV/K. The coarser mesh gives 0.154. The best row has zT = 1.98×10⁻⁴ W/(m K²) × 300 K / (0.0781 + 0.321) W/(m K) = 0.15.

With holes at 600 K, the tensors that AMSET returned give:

| Holes per cm³ | σ (S/cm) | S (μV/K) | S²σ (μW/(cm K²)) | κₑ (W/(m K)) | L (10⁻⁸ V²/K²) | zT |
| --- | --- | --- | --- | --- | --- | --- |
| 3×10¹⁷ | 0.0958 | +757 | 0.0549 | 9.88×10⁻⁵ | 1.72 | 0.016 |
| 10¹⁸ | 0.313 | +655 | 0.134 | 3.21×10⁻⁴ | 1.71 | 0.039 |
| 3×10¹⁸ | 0.911 | +562 | 0.288 | 9.30×10⁻⁴ | 1.70 | 0.084 |
| 10¹⁹ | 2.89 | +462 | 0.616 | 0.00294 | 1.69 | 0.18 |
| 3×10¹⁹ | 8.23 | +370 | 1.13 | 0.00831 | 1.68 | 0.32 |
| 10²⁰ | 26.0 | +271 | 1.91 | 0.0258 | 1.65 | 0.50 |
| 3×10²⁰ | 75.8 | +181 | 2.50 | 0.0706 | 1.55 | 0.54 |
| 10²¹ | 228 | +74 | 1.24 | 0.194 | 1.42 | 0.19 |

The power factor peaks, between those rows, at 2.50 μW/(cm K²), with 3.0×10²⁰ holes per cm³ and S = +182 μV/K. The coarser mesh gives 2.43. The figure of merit peaks, between those rows, at 0.562, with 2.1×10²⁰ holes per cm³ and S = +211 μV/K. The coarser mesh gives 0.553. The best row has zT = 2.50×10⁻⁴ W/(m K²) × 600 K / (0.0706 + 0.205) W/(m K) = 0.54.

With holes at 900 K, the tensors that AMSET returned give:

| Holes per cm³ | σ (S/cm) | S (μV/K) | S²σ (μW/(cm K²)) | κₑ (W/(m K)) | L (10⁻⁸ V²/K²) | zT |
| --- | --- | --- | --- | --- | --- | --- |
| 3×10¹⁷ | 0.0628 | +793 | 0.0395 | 7.02×10⁻⁵ | 1.24 | 0.022 |
| 10¹⁸ | 0.206 | +689 | 0.0980 | 2.27×10⁻⁴ | 1.22 | 0.053 |
| 3×10¹⁸ | 0.606 | +595 | 0.215 | 6.60×10⁻⁴ | 1.21 | 0.12 |
| 10¹⁹ | 1.95 | +492 | 0.473 | 0.00210 | 1.20 | 0.26 |
| 3×10¹⁹ | 5.62 | +398 | 0.892 | 0.00600 | 1.19 | 0.47 |
| 10²⁰ | 17.8 | +295 | 1.55 | 0.0189 | 1.18 | 0.76 |
| 3×10²⁰ | 50.7 | +200 | 2.03 | 0.0534 | 1.17 | 0.84 |
| 10²¹ | 142 | +89 | 1.13 | 0.159 | 1.25 | 0.31 |

The power factor peaks, between those rows, at 2.03 μW/(cm K²), with 3.0×10²⁰ holes per cm³ and S = +201 μV/K. The coarser mesh gives 2.02. The figure of merit peaks, between those rows, at 0.865, with 2.1×10²⁰ holes per cm³ and S = +231 μV/K. The coarser mesh gives 0.857. The best row has zT = 2.03×10⁻⁴ W/(m K²) × 900 K / (0.0534 + 0.165) W/(m K) = 0.84.

With electrons at 300 K, the tensors that AMSET returned give:

| Electrons per cm³ | σ (S/cm) | S (μV/K) | S²σ (μW/(cm K²)) | κₑ (W/(m K)) | L (10⁻⁸ V²/K²) | zT |
| --- | --- | --- | --- | --- | --- | --- |
| 3×10¹⁷ | 4.63 | −390 | 0.703 | 0.00248 | 1.78 | 0.065 |
| 10¹⁸ | 14.0 | −295 | 1.21 | 0.00771 | 1.84 | 0.11 |
| 3×10¹⁸ | 37.2 | −213 | 1.68 | 0.0213 | 1.91 | 0.15 |
| 10¹⁹ | 104 | −134 | 1.87 | 0.0625 | 2.01 | 0.15 |
| 3×10¹⁹ | 251 | −77 | 1.48 | 0.155 | 2.06 | 0.093 |
| 10²⁰ | 505 | −31 | 0.484 | 0.333 | 2.19 | 0.022 |

The power factor peaks, between those rows, at 1.88 μW/(cm K²), with 8.5×10¹⁸ electrons per cm³ and S = −144 μV/K. The coarser mesh gives 1.90. The figure of merit peaks, between those rows, at 0.154, with 5.5×10¹⁸ electrons per cm³ and S = −172 μV/K. The coarser mesh gives 0.157. The best row has zT = 1.68×10⁻⁴ W/(m K²) × 300 K / (0.0213 + 0.321) W/(m K) = 0.15.

With electrons at 600 K, the tensors that AMSET returned give:

| Electrons per cm³ | σ (S/cm) | S (μV/K) | S²σ (μW/(cm K²)) | κₑ (W/(m K)) | L (10⁻⁸ V²/K²) | zT |
| --- | --- | --- | --- | --- | --- | --- |
| 3×10¹⁷ | 2.01 | −487 | 0.477 | 0.00188 | 1.56 | 0.14 |
| 10¹⁸ | 6.42 | −387 | 0.959 | 0.00605 | 1.57 | 0.27 |
| 3×10¹⁸ | 18.0 | −297 | 1.59 | 0.0173 | 1.59 | 0.43 |
| 10¹⁹ | 53.3 | −203 | 2.19 | 0.0523 | 1.64 | 0.51 |
| 3×10¹⁹ | 131 | −126 | 2.08 | 0.133 | 1.69 | 0.37 |
| 10²⁰ | 277 | −57 | 0.894 | 0.298 | 1.79 | 0.11 |

The power factor peaks, between those rows, at 2.27 μW/(cm K²), with 1.6×10¹⁹ electrons per cm³ and S = −169 μV/K. The coarser mesh gives 2.24. The figure of merit peaks, between those rows, at 0.514, with 8.9×10¹⁸ electrons per cm³ and S = −212 μV/K. The coarser mesh gives 0.511. The best row has zT = 2.19×10⁻⁴ W/(m K²) × 600 K / (0.0523 + 0.205) W/(m K) = 0.51.

With electrons at 900 K, the tensors that AMSET returned give:

| Electrons per cm³ | σ (S/cm) | S (μV/K) | S²σ (μW/(cm K²)) | κₑ (W/(m K)) | L (10⁻⁸ V²/K²) | zT |
| --- | --- | --- | --- | --- | --- | --- |
| 3×10¹⁷ | 1.01 | −545 | 0.300 | 0.00120 | 1.32 | 0.16 |
| 10¹⁸ | 3.26 | −443 | 0.642 | 0.00389 | 1.32 | 0.34 |
| 3×10¹⁸ | 9.34 | −351 | 1.15 | 0.0112 | 1.33 | 0.59 |
| 10¹⁹ | 28.3 | −253 | 1.81 | 0.0346 | 1.36 | 0.82 |
| 3×10¹⁹ | 71.2 | −170 | 2.05 | 0.0901 | 1.41 | 0.72 |
| 10²⁰ | 159 | −91 | 1.33 | 0.216 | 1.51 | 0.31 |
| 3×10²⁰ | 244 | −39 | 0.378 | 0.378 | 1.73 | 0.063 |

The power factor peaks, between those rows, at 2.07 μW/(cm K²), with 2.5×10¹⁹ electrons per cm³ and S = −182 μV/K. The coarser mesh gives 2.09. The figure of merit peaks, between those rows, at 0.832, with 1.3×10¹⁹ electrons per cm³ and S = −230 μV/K. The coarser mesh gives 0.841. The best row has zT = 1.81×10⁻⁴ W/(m K²) × 900 K / (0.0346 + 0.165) W/(m K) = 0.82.

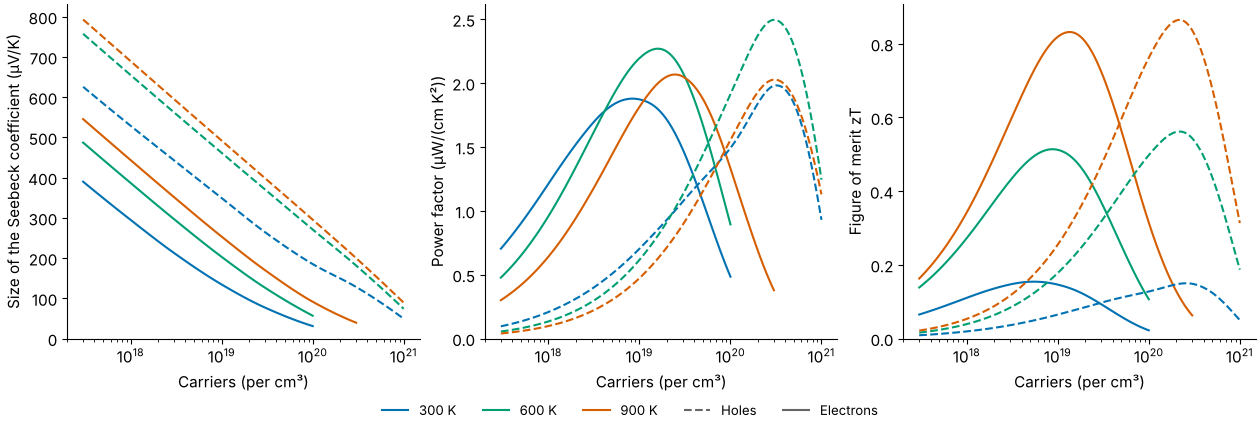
The Seebeck coefficient, power factor and figure of merit of MgAlAt5 (S5) against doping, for grains side by side, with calculated scattering rates. Each curve ends at 10²¹ per cm³, or sooner where the Fermi level lies too deep in the band for these sums. The free path is too short for the Boltzmann equation for holes at 600 and 900 K.

### Limits

The error bar on a Seebeck coefficient from the bands alone is its largest change when a tenth of the k-points is left out of the fit. An error bar on a value with calculated scattering is its change on a coarser mesh. That covers the sampling alone, and not the functional or the model. The holes' coupling to polar phonons is α = 1.9, and AMSET's rates are only of the first order in it, so their mobility from the Boltzmann equation is rough. Along [0 −1 2] the holes' mass is over 3, so their motion that way would be by hopping, and band transport's values along it aren't to be believed. At 600 and 900 K the holes' free path is no more than an atomic spacing, so the Boltzmann equation fails there, with all that rests on it. Spin–orbit coupling is left out of S5, though heavy elements make up much of a band edge in the run that relaxed the cell, so that side's mass is uncertain. The error bar on zT also has that of the lattice's conductivity, 23% at 300 K and taken as the same share when hot, added in quadrature. A power factor is only as good as the mobility, whose limits it shares, and so is zT. The bands are taken as rigid, and as they are at 0 K. Whether the crystal can be doped so far, or survives these temperatures, isn't decided here.


A later run of AMSET, on a mesh fitted to the carriers' masses, replaces these mobilities, power factors and zT wherever it has
  values. It's printed at the end of the first output on this polymorph's mobility.